# Vibrations at the zone centre, in DFT: LuGa2W3, polymorph S1 (part 2 of 2)

Calculated with our DFT code (r²SCAN+rVV10), except where a learned potential is named.

LuGa2W3 is treated as an alloy, with no charges.

## Displaced cells and force constants

```
W5 moved by -0.01246 -0.00836 0.00000; energy -214016.549652
Ga1 0.00336 -0.01873 0.00015
Ga2 0.00014 0.00015 -0.00010
Ga3 -0.00030 -0.00003 0.00056
Ga4 -0.00124 -0.00061 0.00046
Ga5 -0.00740 -0.00094 0.00044
Ga6 0.00099 0.00008 -0.00088
Ga7 0.00024 -0.00002 0.00037
Ga8 -0.00053 -0.00026 -0.00013
Lu1 -0.01074 -0.00132 0.01390
Lu2 0.00086 -0.00065 0.00047
Lu3 -0.01007 -0.00099 -0.01364
Lu4 -0.00023 -0.00008 -0.00007
W1 0.01070 -0.02331 0.00036
W2 -0.02291 -0.03457 -0.01035
W3 0.00933 -0.00458 0.00023
W4 -0.01577 -0.00212 0.01003
W5 0.18016 0.14107 0.00025
W6 -0.00414 0.00185 -0.00105
W7 -0.01051 -0.00238 0.00069
W8 -0.02551 -0.03632 0.01007
W9 -0.00399 0.00162 0.00090
W10 -0.01613 -0.00213 -0.01237
W11 -0.07234 -0.01731 0.00021
W12 -0.00398 0.00156 -0.00049

W5 moved by 0.01246 0.00836 0.00000; energy -214016.549616
Ga1 -0.00296 0.01872 -0.00072
Ga2 -0.00041 -0.00016 -0.00082
Ga3 -0.00009 0.00005 0.00058
Ga4 0.00148 0.00060 0.00047
Ga5 0.00696 0.00093 -0.00080
Ga6 -0.00053 -0.00006 0.00024
Ga7 0.00017 0.00001 0.00023
Ga8 0.00005 0.00025 0.00067
Lu1 0.01036 0.00123 -0.01260
Lu2 -0.00062 0.00066 0.00071
Lu3 0.01020 0.00106 0.01302
Lu4 0.00029 0.00009 -0.00066
W1 -0.01015 0.02331 0.00011
W2 0.02514 0.03661 0.00990
W3 -0.00871 0.00459 -0.00012
W4 0.01600 0.00243 -0.01113
W5 -0.17975 -0.14103 0.00235
W6 0.00378 -0.00192 -0.00116
W7 0.00952 0.00240 0.00008
W8 0.02330 0.03429 -0.01188
W9 0.00338 -0.00162 0.00066
W10 0.01633 0.00181 0.01075
W11 0.07190 0.01728 0.00005
W12 0.00436 -0.00150 0.00006

W5 moved by 0.00173 0.00000 -0.01490; energy -214016.549449
Ga1 0.00153 0.00000 -0.02772
Ga2 -0.00088 0.00000 -0.00055
Ga3 -0.00013 0.00000 0.00129
Ga4 0.00185 0.00000 -0.00281
Ga5 -0.00061 0.00000 -0.00301
Ga6 -0.00032 0.00000 0.00145
Ga7 0.00053 0.00000 0.00096
Ga8 0.00051 0.00000 -0.00147
Lu1 0.00467 0.00000 -0.01434
Lu2 -0.00131 0.00000 0.00203
Lu3 -0.00186 0.00000 -0.01298
Lu4 0.00040 0.00000 0.00223
W1 -0.00227 0.00000 -0.05194
W2 0.01276 0.00000 -0.02423
W3 -0.00104 0.00000 -0.00858
W4 0.01534 0.00000 -0.03601
W5 -0.02613 0.00000 0.24803
W6 0.00039 0.00000 -0.00121
W7 0.00107 0.00000 -0.00677
W8 -0.00469 0.00000 -0.02830
W9 0.00075 0.00000 -0.00421
W10 -0.01093 0.00000 -0.03548
W11 0.00957 0.00000 0.00336
W12 0.00082 0.00000 0.00027

W5 moved by -0.00173 0.00000 0.01490; energy -214016.549523
Ga1 -0.00108 0.00000 0.02772
Ga2 0.00064 0.00000 -0.00029
Ga3 -0.00027 0.00000 -0.00015
Ga4 -0.00160 0.00000 0.00385
Ga5 0.00013 0.00000 0.00235
Ga6 0.00082 0.00000 -0.00209
Ga7 -0.00011 0.00000 -0.00031
Ga8 -0.00100 0.00000 0.00205
Lu1 -0.00520 0.00000 0.01627
Lu2 0.00160 0.00000 -0.00087
Lu3 0.00198 0.00000 0.01284
Lu4 -0.00038 0.00000 -0.00298
W1 0.00270 0.00000 0.05114
W2 -0.01310 0.00000 0.02469
W3 0.00158 0.00000 0.00825
W4 -0.01495 0.00000 0.03342
W5 0.02642 0.00000 -0.24537
W6 -0.00084 0.00000 -0.00078
W7 -0.00192 0.00000 0.00800
W8 0.00506 0.00000 0.02748
W9 -0.00128 0.00000 0.00583
W10 0.01115 0.00000 0.03263
W11 -0.00999 0.00000 -0.00316
W12 -0.00036 0.00000 -0.00053

W7 moved by -0.01246 -0.00836 0.00000; energy -214016.549398
Ga1 -0.00311 0.00087 -0.00075
Ga2 -0.00005 0.00028 -0.00069
Ga3 -0.00088 -0.00011 -0.00088
Ga4 0.00039 0.00004 -0.00010
Ga5 0.00314 -0.00008 -0.00038
Ga6 0.00049 0.00005 -0.00009
Ga7 -0.00036 0.00003 0.00163
Ga8 -0.00055 -0.00007 0.00032
Lu1 0.00092 -0.00021 -0.00177
Lu2 0.00033 -0.00043 0.00110
Lu3 0.00122 -0.00022 0.00205
Lu4 0.00393 -0.00155 -0.00090
W1 -0.05280 -0.00058 -0.00012
W2 -0.02161 -0.00137 0.01743
W3 -0.01564 -0.00310 -0.00062
W4 -0.04021 -0.05103 -0.00487
W5 -0.00982 -0.00237 0.00136
W6 -0.01694 -0.00201 -0.01247
W7 0.20005 0.17513 0.00211
W8 -0.02033 -0.00118 -0.01951
W9 0.01331 -0.03752 0.00027
W10 -0.03675 -0.04883 0.00538
W11 0.01038 -0.02347 0.00048
W12 -0.01512 -0.00225 0.01102

W7 moved by 0.01246 0.00836 0.00000; energy -214016.549324
Ga1 0.00349 -0.00087 -0.00041
Ga2 -0.00022 -0.00028 -0.00025
Ga3 0.00043 0.00012 0.00193
Ga4 -0.00011 -0.00003 0.00104
Ga5 -0.00358 0.00009 -0.00023
Ga6 0.00002 -0.00004 -0.00047
Ga7 0.00085 -0.00004 -0.00111
Ga8 0.00003 0.00007 0.00024
Lu1 -0.00089 0.00021 0.00263
Lu2 -0.00009 0.00043 0.00022
Lu3 -0.00152 0.00022 -0.00315
Lu4 -0.00390 0.00156 0.00005
W1 0.05327 0.00060 0.00048
W2 0.01977 0.00138 -0.01683
W3 0.01624 0.00312 0.00041
W4 0.03707 0.04923 0.00457
W5 0.01023 0.00240 0.00119
W6 0.01551 0.00192 0.00975
W7 -0.20099 -0.17511 -0.00136
W8 0.02220 0.00113 0.01873
W9 -0.01392 0.03757 0.00088
W10 0.04035 0.05057 -0.00626
W11 -0.01081 0.02346 -0.00007
W12 0.01656 0.00231 -0.01198

W7 moved by 0.00173 0.00000 -0.01490; energy -214016.549114
Ga1 0.00169 0.00000 -0.00161
Ga2 -0.00061 0.00000 0.00152
Ga3 -0.00022 0.00000 -0.00202
Ga4 0.00048 0.00000 -0.00196
Ga5 -0.00142 0.00000 -0.00658
Ga6 0.00070 0.00000 0.00039
Ga7 0.00026 0.00000 -0.00239
Ga8 -0.00072 0.00000 -0.00020
Lu1 -0.00103 0.00000 -0.00006
Lu2 0.00021 0.00000 0.00061
Lu3 0.00039 0.00000 -0.00124
Lu4 -0.00053 0.00000 -0.00330
W1 0.00806 0.00000 0.00789
W2 0.01382 0.00000 -0.04711
W3 0.00223 0.00000 0.00591
W4 -0.00190 0.00000 -0.00773
W5 0.00190 0.00000 -0.00637
W6 -0.01234 0.00000 -0.03619
W7 -0.02624 0.00000 0.29353
W8 -0.01018 0.00000 -0.04492
W9 -0.00293 0.00000 -0.04903
W10 0.01336 0.00000 -0.00996
W11 -0.00169 0.00000 -0.05127
W12 0.01670 0.00000 -0.03793

W7 moved by -0.00173 0.00000 0.01490; energy -214016.549149
Ga1 -0.00134 0.00000 0.00045
Ga2 0.00032 0.00000 -0.00239
Ga3 -0.00026 0.00000 0.00314
Ga4 -0.00022 0.00000 0.00287
Ga5 0.00102 0.00000 0.00608
Ga6 -0.00019 0.00000 -0.00095
Ga7 0.00026 0.00000 0.00300
Ga8 0.00020 0.00000 0.00075
Lu1 0.00102 0.00000 0.00077
Lu2 0.00007 0.00000 0.00056
Lu3 -0.00065 0.00000 0.00003
Lu4 0.00055 0.00000 0.00240
W1 -0.00751 0.00000 -0.00741
W2 -0.01619 0.00000 0.04986
W3 -0.00143 0.00000 -0.00510
W4 0.00031 0.00000 0.00759
W5 -0.00161 0.00000 0.00834
W6 0.01082 0.00000 0.03205
W7 0.02538 0.00000 -0.29514
W8 0.01221 0.00000 0.04573
W9 0.00216 0.00000 0.05029
W10 -0.01128 0.00000 0.00907
W11 0.00137 0.00000 0.05267
W12 -0.01501 0.00000 0.03534

W8 moved by -0.01246 -0.00836 0.00000; energy -214016.549258
Ga1 -0.03191 0.00219 -0.04984
Ga2 -0.00033 -0.00037 -0.00029
Ga3 -0.00090 0.00030 0.00029
Ga4 -0.00104 -0.00018 0.00185
Ga5 -0.03305 0.00235 0.05052
Ga6 -0.00025 -0.00025 -0.00052
Ga7 0.00127 -0.00036 0.00063
Ga8 -0.00139 -0.00027 -0.00116
Lu1 -0.00197 -0.00364 0.00041
Lu2 -0.00006 -0.00022 0.00153
Lu3 -0.01318 -0.00121 -0.00055
Lu4 -0.00123 0.00003 -0.00141
W1 -0.02082 -0.00127 0.01214
W2 -0.06662 -0.00991 -0.00029
W3 -0.00303 0.00156 -0.00125
W4 -0.01736 -0.00342 -0.00031
W5 -0.02281 -0.03429 -0.00579
W6 -0.00388 0.00161 -0.00067
W7 -0.02229 -0.00121 -0.01169
W8 0.24641 0.12476 -0.00167
W9 -0.00254 0.00202 0.00127
W10 0.01411 -0.03755 -0.00097
W11 -0.02611 -0.03614 0.00759
W12 0.00900 -0.00452 0.00020

W8 moved by 0.01246 0.00836 0.00000; energy -214016.549324
Ga1 0.03325 -0.00243 0.05030
Ga2 0.00008 0.00035 -0.00061
Ga3 0.00050 -0.00030 0.00089
Ga4 0.00129 0.00021 -0.00093
Ga5 0.03168 -0.00212 -0.04955
Ga6 0.00074 0.00026 -0.00002
Ga7 -0.00083 0.00036 -0.00002
Ga8 0.00091 0.00024 0.00173
Lu1 0.00193 0.00365 0.00036
Lu2 0.00032 0.00023 -0.00033
Lu3 0.01295 0.00121 -0.00028
Lu4 0.00125 -0.00003 0.00064
W1 0.02241 0.00139 -0.01241
W2 0.06600 0.00988 0.00003
W3 0.00377 -0.00165 0.00137
W4 0.01684 0.00341 -0.00069
W5 0.02600 0.03633 0.00802
W6 0.00349 -0.00164 -0.00151
W7 0.02025 0.00111 0.01197
W8 -0.24580 -0.12478 -0.00167
W9 0.00178 -0.00189 0.00018
W10 -0.01312 0.03755 0.00013
W11 0.02289 0.03413 -0.00714
W12 -0.00858 0.00452 -0.00046

W8 moved by 0.00173 0.00000 -0.01490; energy -214016.548915
Ga1 -0.04457 0.00000 -0.05270
Ga2 0.00112 0.00000 -0.00229
Ga3 -0.00047 0.00000 0.00254
Ga4 -0.00326 0.00000 0.00164
Ga5 0.05317 0.00000 -0.06559
Ga6 -0.00067 0.00000 -0.00193
Ga7 0.00001 0.00000 0.00156
Ga8 0.00343 0.00000 0.00156
Lu1 0.00026 0.00000 -0.00048
Lu2 0.00067 0.00000 -0.00048
Lu3 0.00154 0.00000 -0.00845
Lu4 -0.00019 0.00000 0.00030
W1 0.02742 0.00000 -0.05138
W2 0.00866 0.00000 0.01732
W3 0.00042 0.00000 -0.00146
W4 0.00236 0.00000 0.00298
W5 0.01692 0.00000 -0.02425
W6 0.00051 0.00000 -0.00621
W7 -0.02127 0.00000 -0.04696
W8 -0.03354 0.00000 0.32146
W9 0.00059 0.00000 -0.00099
W10 -0.00184 0.00000 -0.04998
W11 -0.01034 0.00000 -0.02681
W12 -0.00093 0.00000 -0.00939

W8 moved by -0.00173 0.00000 0.01490; energy -214016.548910
Ga1 0.04714 0.00000 0.05381
Ga2 -0.00130 0.00000 0.00133
Ga3 0.00008 0.00000 -0.00136
Ga4 0.00366 0.00000 -0.00058
Ga5 -0.05661 0.00000 0.06840
Ga6 0.00111 0.00000 0.00134
Ga7 0.00042 0.00000 -0.00098
Ga8 -0.00408 0.00000 -0.00084
Lu1 -0.00028 0.00000 0.00189
Lu2 -0.00041 0.00000 0.00166
Lu3 -0.00181 0.00000 0.00745
Lu4 0.00017 0.00000 -0.00109
W1 -0.02475 0.00000 0.04897
W2 -0.00935 0.00000 -0.01750
W3 0.00028 0.00000 0.00160
W4 -0.00279 0.00000 -0.00303
W5 -0.01613 0.00000 0.02658
W6 -0.00080 0.00000 0.00393
W7 0.01860 0.00000 0.04572
W8 0.03492 0.00000 -0.32537
W9 -0.00131 0.00000 0.00245
W10 0.00267 0.00000 0.04927
W11 0.00928 0.00000 0.02755
W12 0.00128 0.00000 0.00880

W11 moved by -0.01246 -0.00836 0.00000; energy -214016.549657
Ga1 -0.00689 -0.00084 -0.00113
Ga2 0.00059 0.00001 -0.00016
Ga3 -0.00014 -0.00006 0.00041
Ga4 -0.00008 -0.00024 0.00079
Ga5 0.00295 -0.01876 -0.00032
Ga6 0.00046 0.00017 -0.00052
Ga7 0.00016 0.00012 0.00027
Ga8 -0.00151 -0.00065 0.00039
Lu1 -0.01043 -0.00123 -0.01249
Lu2 0.00015 -0.00019 0.00080
Lu3 -0.01068 -0.00122 0.01317
Lu4 0.00058 -0.00027 -0.00071
W1 -0.00989 -0.00202 -0.00033
W2 -0.02573 -0.03655 0.01029
W3 -0.00298 0.00164 0.00000
W4 -0.01633 -0.00248 -0.01138
W5 -0.07193 -0.01728 0.00081
W6 -0.00438 0.00154 -0.00110
W7 0.01010 -0.02346 0.00045
W8 -0.02275 -0.03412 -0.01196
W9 0.00847 -0.00452 0.00084
W10 -0.01497 -0.00213 0.01059
W11 0.17920 0.14113 0.00145
W12 -0.00396 0.00140 -0.00019

W11 moved by 0.01246 0.00836 0.00000; energy -214016.549617
Ga1 0.00730 0.00087 0.00024
Ga2 -0.00081 -0.00001 -0.00084
Ga3 -0.00027 0.00004 0.00073
Ga4 0.00032 0.00025 0.00011
Ga5 -0.00336 0.01877 0.00028
Ga6 0.00005 -0.00017 -0.00005
Ga7 0.00028 -0.00011 0.00033
Ga8 0.00102 0.00065 0.00019
Lu1 0.01074 0.00132 0.01380
Lu2 0.00009 0.00017 0.00039
Lu3 0.01007 0.00114 -0.01379
Lu4 -0.00056 0.00027 -0.00003
W1 0.01040 0.00201 0.00057
W2 0.02230 0.03453 -0.01074
W3 0.00358 -0.00164 0.00019
W4 0.01507 0.00219 0.01028
W5 0.07231 0.01731 0.00121
W6 0.00397 -0.00152 -0.00112
W7 -0.01109 0.02347 0.00056
W8 0.02623 0.03614 0.01013
W9 -0.00911 0.00452 0.00065
W10 0.01672 0.00244 -0.01221
W11 -0.17969 -0.14118 -0.00063
W12 0.00442 -0.00144 -0.00024

W11 moved by 0.00173 0.00000 -0.01490; energy -214016.549496
Ga1 0.00237 0.00000 -0.00342
Ga2 -0.00024 0.00000 0.00111
Ga3 -0.00107 0.00000 0.00096
Ga4 0.00006 0.00000 -0.00137
Ga5 -0.00220 0.00000 -0.02770
Ga6 0.00114 0.00000 -0.00078
Ga7 0.00099 0.00000 0.00120
Ga8 -0.00194 0.00000 -0.00282
Lu1 -0.00210 0.00000 -0.01101
Lu2 0.00142 0.00000 0.00259
Lu3 0.00458 0.00000 -0.01593
Lu4 -0.00053 0.00000 0.00176
W1 0.00193 0.00000 -0.00634
W2 -0.00648 0.00000 -0.02724
W3 0.00010 0.00000 -0.00448
W4 -0.01199 0.00000 -0.03237
W5 0.01031 0.00000 0.00430
W6 0.00007 0.00000 -0.00065
W7 -0.00166 0.00000 -0.05208
W8 0.01272 0.00000 -0.02514
W9 -0.00116 0.00000 -0.00854
W10 0.01691 0.00000 -0.03816
W11 -0.02401 0.00000 0.24669
W12 0.00080 0.00000 -0.00059

W11 moved by -0.00173 0.00000 0.01490; energy -214016.549490
Ga1 -0.00201 0.00000 0.00228
Ga2 -0.00003 0.00000 -0.00211
Ga3 0.00062 0.00000 0.00019
Ga4 0.00025 0.00000 0.00229
Ga5 0.00176 0.00000 0.02821
Ga6 -0.00066 0.00000 0.00027
Ga7 -0.00051 0.00000 -0.00055
Ga8 0.00143 0.00000 0.00350
Lu1 0.00241 0.00000 0.01276
Lu2 -0.00121 0.00000 -0.00142
Lu3 -0.00530 0.00000 0.01596
Lu4 0.00057 0.00000 -0.00255
W1 -0.00134 0.00000 0.00705
W2 0.00566 0.00000 0.02776
W3 0.00061 0.00000 0.00470
W4 0.01073 0.00000 0.03012
W5 -0.00992 0.00000 -0.00230
W6 -0.00042 0.00000 -0.00137
W7 0.00062 0.00000 0.05178
W8 -0.01170 0.00000 0.02408
W9 0.00049 0.00000 0.00959
W10 -0.01504 0.00000 0.03508
W11 0.02340 0.00000 -0.24572
W12 -0.00042 0.00000 0.00041
```

The force constants are Φ(iα, jβ) = −ΔF(jβ)/Δu(iα), with the forces at rest taken off. In the first cell the force on Ga1 changes by -0.13561 eV/Å along its shift, so its spring that way is 0.13561/0.015 = 9.041 eV/Å² from this one sense. The two senses are averaged, and symmetry supplies the other atoms.

An exact Φ is symmetric, and each row sums to zero over the atoms, since moving the whole crystal costs nothing. The raw one is asymmetric by 0.00018 eV/Å² in root mean square and 0.0017 at most, and its sums miss zero by up to 7.5e-05. Both faults were taken out. That repair, weighted by the masses and applied to a mode's eigenvector, measures the mode's noise, which is taken as no less than the root-mean-square asymmetry divided by the mode's mean mass, weighted by the squared displacements. For the lowest mode its size is 5.3e-06 eV/Å²/amu, which is worth 521.47 × √5.3e-06 = 1.2 cm⁻¹. A mode whose frequency is under its own noise can't be told from zero.

Each site's own block of Φ gives the springs that hold it when all other atoms stand still, and the frequencies at which it would rattle alone:

| Site | Atoms | Principal springs (eV/Å²) | Lone frequencies (cm⁻¹) |
| --- | --- | --- | --- |
| Ga1 | 2 | 8.03 9.36 15.81 | 177 191 248 |
| Ga2 | 2 | 4.44 8.06 9.47 | 132 177 192 |
| Ga5 | 2 | 8.06 9.34 15.78 | 177 191 248 |
| Ga6 | 2 | 4.45 8.08 9.46 | 132 177 192 |
| Lu1 | 2 | 6.95 8.93 11.17 | 104 118 132 |
| Lu2 | 2 | 6.15 9.75 11.58 | 98 123 134 |
| W1 | 2 | 16.19 19.70 20.98 | 155 171 176 |
| W2 | 2 | 15.06 19.02 21.08 | 149 168 177 |
| W5 | 2 | 14.44 16.55 16.88 | 146 156 158 |
| W7 | 2 | 16.09 19.78 20.95 | 154 171 176 |
| W8 | 2 | 14.93 19.76 21.71 | 149 171 179 |
| W11 | 2 | 14.40 16.54 16.89 | 146 156 158 |

## The modes

Dividing Φ by the square roots of the two masses gives the dynamical matrix, whose eigenvalues are the squared frequencies. Three are the crystal's rigid translations, which leaves 69 optical modes. The matrix was first split by the point group's representations, so that each mode has a label however close two frequencies lie. By symmetry the optical modes are 24Ag + 12Bg, allowed in Raman spectra alone; 11Au + 22Bu, allowed in infrared spectra alone.

For the highest mode the eigenvalue is 0.2868 eV/Å²/amu, and 521.47 × √0.2868 = 279.3 cm⁻¹. The number of atoms that take part is the inverse of the sum of the squares of their shares of the kinetic energy.

| Mode | cm⁻¹ | THz | Symmetry | Allowed in | Atoms taking part | Kinetic energy and motion |
| --- | --- | --- | --- | --- | --- | --- |
| 1 | 58.9 | 1.77 | Au | infrared | 17.9 | Ga 36%, W 35%, Lu 29% |
| 2 | 61.2 | 1.84 | Ag | Raman | 14.0 | W 47%, Lu 40% |
| 3 | 62.7 | 1.88 | Bg | Raman | 9.9 | Lu 57%, Ga 22%, W 21% |
| 4 | 68.6 | 2.06 | Bu | infrared | 10.9 | Ga 53%, W 32% |
| 5 | 75.0 | 2.25 | Bu | infrared | 5.4 | Lu 85% |
| 6 | 86.1 | 2.58 | Ag | Raman | 5.3 | Lu 84% |
| 7 | 93.3 | 2.80 | Ag | Raman | 5.5 | Lu 83% |
| 8 | 96.0 | 2.88 | Bu | infrared | 8.4 | Lu 65%, W 29% |
| 9 | 96.7 | 2.90 | Bg | Raman | 11.3 | W 80%, Lu 17% |
| 10 | 97.1 | 2.91 | Au | infrared | 7.4 | Ga 59%, Lu 39% |
| 11 | 97.6 | 2.93 | Bu | infrared | 13.0 | Ga 42%, Lu 32%, W 26% |
| 12 | 106.1 | 3.18 | Au | infrared | 4.0 | Ga 100% |
| 13 | 109.6 | 3.28 | Ag | Raman | 6.9 | Ga 77% |
| 14 | 117.5 | 3.52 | Ag | Raman | 12.7 | W 46%, Lu 32%, Ga 22% |
| 15 | 120.7 | 3.62 | Bg | Raman | 4.1 | Lu 98% |
| 16 | 123.2 | 3.69 | Bu | infrared | 7.9 | W 87% |
| 17 | 125.0 | 3.75 | Ag | Raman | 13.6 | W 59%, Ga 40% |
| 18 | 127.0 | 3.81 | Bu | infrared | 14.8 | W 71%, Ga 23% |
| 19 | 128.9 | 3.86 | Au | infrared | 5.0 | Lu 83%, Ga 15% |
| 20 | 129.8 | 3.89 | Ag | Raman | 12.6 | W 73%, Ga 17% |
| 21 | 132.7 | 3.98 | Ag | Raman | 15.2 | W 79% |
| 22 | 133.1 | 3.99 | Bu | infrared | 16.2 | W 55%, Ga 34% |
| 23 | 137.4 | 4.12 | Ag | Raman | 16.5 | W 56%, Lu 24%, Ga 19% |
| 24 | 138.5 | 4.15 | Bg | Raman | 10.5 | W 96% |
| 25 | 138.5 | 4.15 | Au | infrared | 10.7 | W 95% |
| 26 | 139.8 | 4.19 | Bu | infrared | 10.7 | W 68%, Lu 18% |
| 27 | 142.4 | 4.27 | Au | infrared | 9.4 | W 97% |
| 28 | 145.6 | 4.36 | Bu | infrared | 14.0 | W 85% |
| 29 | 146.2 | 4.38 | Ag | Raman | 15.6 | W 81% |
| 30 | 149.7 | 4.49 | Bu | infrared | 6.5 | Lu 75%, Ga 20% |
| 31 | 157.1 | 4.71 | Bu | infrared | 10.3 | Ga 70%, W 18% |
| 32 | 158.6 | 4.75 | Au | infrared | 11.0 | W 72%, Ga 28% |
| 33 | 158.6 | 4.76 | Bg | Raman | 10.8 | W 73%, Ga 27% |
| 34 | 159.4 | 4.78 | Ag | Raman | 7.9 | Ga 69%, W 16% |
| 35 | 162.8 | 4.88 | Ag | Raman | 12.6 | W 56%, Lu 42% |
| 36 | 163.0 | 4.89 | Bu | infrared | 11.5 | W 69%, Ga 29% |
| 37 | 164.4 | 4.93 | Ag | Raman | 13.3 | W 80%, Lu 16% |
| 38 | 165.8 | 4.97 | Ag | Raman | 10.5 | W 94% |
| 39 | 166.9 | 5.00 | Bu | infrared | 10.2 | Ga 59%, W 35% |
| 40 | 168.3 | 5.04 | Bg | Raman | 12.7 | W 86% |
| 41 | 171.1 | 5.13 | Ag | Raman | 7.5 | W 85% |
| 42 | 175.6 | 5.26 | Bu | infrared | 14.2 | W 70%, Ga 25% |
| 43 | 180.8 | 5.42 | Au | infrared | 13.0 | W 74%, Ga 16% |
| 44 | 183.2 | 5.49 | Ag | Raman | 11.4 | W 78%, Ga 17% |
| 45 | 183.6 | 5.50 | Au | infrared | 11.9 | W 59%, Ga 41% |
| 46 | 184.0 | 5.52 | Bg | Raman | 11.7 | W 61%, Ga 39% |
| 47 | 185.3 | 5.56 | Bu | infrared | 11.3 | W 84% |
| 48 | 185.9 | 5.57 | Ag | Raman | 9.0 | W 82%, Ga 17% |
| 49 | 189.8 | 5.69 | Bu | infrared | 16.3 | W 78%, Ga 18% |
| 50 | 191.6 | 5.75 | Au | infrared | 13.2 | W 73%, Ga 27% |
| 51 | 191.7 | 5.75 | Ag | Raman | 12.7 | W 82% |
| 52 | 191.8 | 5.75 | Bg | Raman | 13.3 | W 69%, Ga 31% |
| 53 | 195.7 | 5.87 | Bu | infrared | 17.3 | W 75%, Ga 20% |
| 54 | 200.7 | 6.02 | Ag | Raman | 7.2 | Ga 73%, W 25% |
| 55 | 201.2 | 6.03 | Bg | Raman | 8.6 | Ga 68%, Lu 17%, W 15% |
| 56 | 203.5 | 6.10 | Ag | Raman | 9.6 | Ga 66%, W 34% |
| 57 | 205.0 | 6.14 | Bu | infrared | 6.8 | Ga 72%, W 25% |
| 58 | 205.4 | 6.16 | Au | infrared | 10.2 | Ga 57%, W 26%, Lu 16% |
| 59 | 207.7 | 6.23 | Bu | infrared | 10.7 | W 86% |
| 60 | 209.2 | 6.27 | Ag | Raman | 9.6 | Ga 65%, W 32% |
| 61 | 225.3 | 6.76 | Bu | infrared | 8.0 | Ga 60%, W 40% |
| 62 | 225.9 | 6.77 | Ag | Raman | 8.0 | Ga 61%, W 38% |
| 63 | 227.6 | 6.82 | Bg | Raman | 5.7 | W 97% |
| 64 | 231.9 | 6.95 | Bg | Raman | 3.9 | Ga 100% |
| 65 | 232.7 | 6.97 | Bg | Raman | 4.4 | Ga 95% |
| 66 | 277.2 | 8.31 | Bu | infrared | 5.3 | Ga 84%, W 16% |
| 67 | 277.3 | 8.31 | Ag | Raman | 7.2 | Ga 84%, W 16% |
| 68 | 277.6 | 8.32 | Bu | infrared | 5.3 | Ga 83%, W 16% |
| 69 | 279.3 | 8.37 | Ag | Raman | 7.0 | Ga 85% |

The eigenvectors of the lowest and highest modes follow, weighted by mass and of unit length, with one partner of any degenerate set:

| Atom | 59 cm⁻¹ (Au) | 61 cm⁻¹ (Ag) | 63 cm⁻¹ (Bg) | 278 cm⁻¹ (Bu) | 279 cm⁻¹ (Ag) |
| --- | --- | --- | --- | --- | --- |
| Ga1 | 0.000 0.130 0.000 | -0.176 0.000 0.016 | 0.000 -0.231 0.000 | -0.069 0.000 -0.533 | 0.076 0.000 0.459 |
| Ga2 | 0.000 0.271 0.000 | 0.018 0.000 -0.026 | 0.000 0.040 0.000 | 0.020 0.000 0.199 | -0.007 0.000 0.207 |
| Ga3 | 0.000 0.130 0.000 | 0.176 0.000 -0.016 | 0.000 0.231 0.000 | -0.069 0.000 -0.533 | -0.076 0.000 -0.459 |
| Ga4 | 0.000 0.271 0.000 | -0.018 0.000 0.026 | 0.000 -0.040 0.000 | 0.020 0.000 0.199 | 0.007 0.000 -0.207 |
| Ga5 | 0.000 0.130 0.000 | -0.176 0.000 -0.016 | 0.000 -0.231 0.000 | -0.018 0.000 0.275 | -0.065 0.000 0.368 |
| Ga6 | 0.000 0.271 0.000 | 0.017 0.000 0.025 | 0.000 0.041 0.000 | 0.006 0.000 -0.099 | 0.008 0.000 0.166 |
| Ga7 | 0.000 0.130 0.000 | 0.176 0.000 0.016 | 0.000 0.231 0.000 | -0.018 0.000 0.275 | 0.065 0.000 -0.368 |
| Ga8 | 0.000 0.271 0.000 | -0.017 0.000 -0.025 | 0.000 -0.041 0.000 | 0.006 0.000 -0.099 | -0.008 0.000 -0.166 |
| Lu1 | 0.000 0.234 0.000 | -0.322 0.000 -0.001 | 0.000 -0.401 0.000 | -0.047 0.000 -0.009 | 0.003 0.000 -0.030 |
| Lu2 | 0.000 0.297 0.000 | 0.309 0.000 -0.001 | 0.000 0.355 0.000 | 0.054 0.000 0.004 | 0.007 0.000 0.009 |
| Lu3 | 0.000 0.297 0.000 | -0.309 0.000 0.001 | 0.000 -0.355 0.000 | 0.054 0.000 0.004 | -0.007 0.000 -0.009 |
| Lu4 | 0.000 0.234 0.000 | 0.322 0.000 0.001 | 0.000 0.401 0.000 | -0.047 0.000 -0.009 | -0.003 0.000 0.030 |
| W1 | 0.000 -0.204 0.000 | -0.010 0.000 0.001 | 0.000 0.010 0.000 | -0.020 0.000 0.002 | -0.003 0.000 0.019 |
| W2 | 0.000 -0.174 0.000 | -0.250 0.000 0.000 | 0.000 -0.141 0.000 | -0.171 0.000 0.045 | 0.018 0.000 -0.154 |
| W3 | 0.000 -0.174 0.000 | 0.250 0.000 0.000 | 0.000 0.141 0.000 | -0.171 0.000 0.045 | -0.018 0.000 0.154 |
| W4 | 0.000 -0.204 0.000 | 0.010 0.000 -0.001 | 0.000 -0.010 0.000 | -0.020 0.000 0.002 | 0.003 0.000 -0.019 |
| W5 | 0.000 -0.128 0.000 | -0.246 0.000 0.006 | 0.000 -0.177 0.000 | -0.008 0.000 0.027 | 0.002 0.000 -0.022 |
| W6 | 0.000 -0.128 0.000 | 0.246 0.000 -0.006 | 0.000 0.177 0.000 | -0.008 0.000 0.027 | -0.002 0.000 0.022 |
| W7 | 0.000 -0.202 0.000 | -0.008 0.000 0.000 | 0.000 0.010 0.000 | 0.015 0.000 -0.029 | 0.004 0.000 0.019 |
| W8 | 0.000 -0.176 0.000 | -0.230 0.000 0.000 | 0.000 -0.140 0.000 | 0.206 0.000 0.067 | -0.022 0.000 -0.216 |
| W9 | 0.000 -0.176 0.000 | 0.230 0.000 0.000 | 0.000 0.140 0.000 | 0.206 0.000 0.067 | 0.022 0.000 0.216 |
| W10 | 0.000 -0.202 0.000 | 0.008 0.000 0.000 | 0.000 -0.010 0.000 | 0.015 0.000 -0.029 | -0.004 0.000 -0.019 |
| W11 | 0.000 -0.128 0.000 | -0.246 0.000 -0.005 | 0.000 -0.178 0.000 | 0.007 0.000 -0.011 | -0.001 0.000 -0.019 |
| W12 | 0.000 -0.128 0.000 | 0.246 0.000 0.005 | 0.000 0.178 0.000 | 0.007 0.000 -0.011 | 0.001 0.000 0.019 |

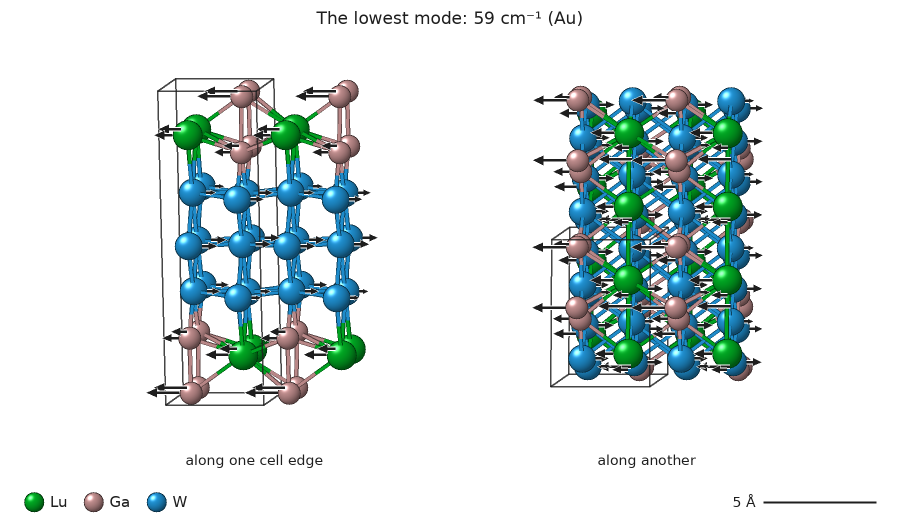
The lowest mode of polymorph S1 of LuGa2W3, at 59 cm⁻¹ (Au). Its kinetic energy and motion: Ga 36%, W 35%, Lu 29%. The arrows give the atoms' displacements, much enlarged and seen along two edges of the cell. Those under 15% of the largest are left out.

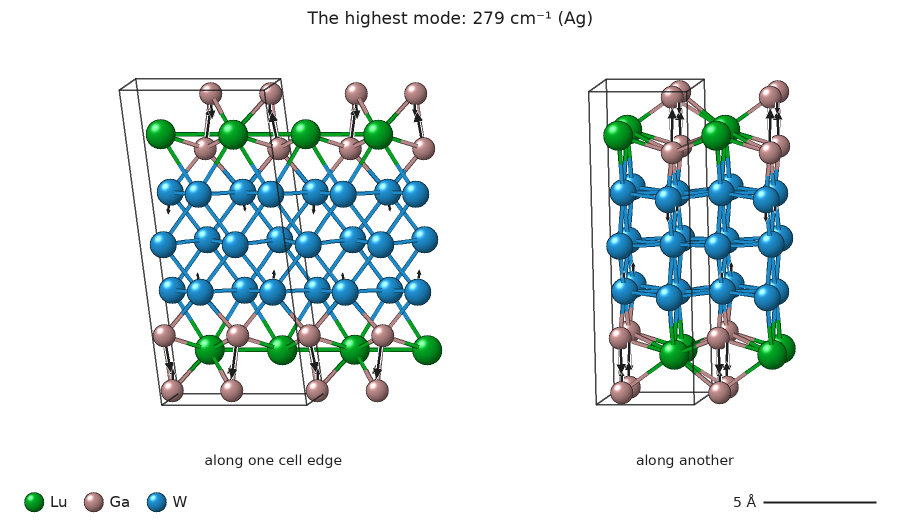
The highest mode of polymorph S1 of LuGa2W3, at 279 cm⁻¹ (Ag). Its kinetic energy and motion: Ga 85%. The arrows give the atoms' displacements, much enlarged and seen along two edges of the cell. Those under 15% of the largest are left out.

## Convergence and error bars

To test the settings, a mode was frozen in, by 0.03 Å for the atom that moves most, in both senses. The table has its normal coordinate Q in Å √amu, and the returned forces projected on it, in eV/(Å √amu). The frequency is 521.47 times the root of (F₋ − F₊)/2Q.

| Mode | k-mesh | Cutoff (eV) | Q | F₊ | F₋ | cm⁻¹ |
| --- | --- | --- | --- | --- | --- | --- |
| 59 cm⁻¹ (Au) | 8×6×3 | 500 | 0.92279 | -0.011796 | 0.011796 | 58.96 |
| 59 cm⁻¹ (Au) | 12×8×4 | 500 | 0.92279 | -0.011781 | 0.011781 | 58.92 |
| 59 cm⁻¹ (Au) | 8×6×3 | 650 | 0.92279 | -0.011797 | 0.011797 | 58.96 |
| 279 cm⁻¹ (Ag) | 8×6×3 | 500 | 0.53844 | -0.154403 | 0.154913 | 279.48 |
| 279 cm⁻¹ (Ag) | 12×8×4 | 500 | 0.53844 | -0.154514 | 0.154632 | 279.40 |
| 279 cm⁻¹ (Ag) | 8×6×3 | 650 | 0.53844 | -0.154370 | 0.154987 | 279.50 |

So the mode at 59 cm⁻¹ (Au) moves by 0.04 for the finer mesh, 0.00 for the higher cutoff, 0.02 for freezing the mode in place of single atoms and 0.01 for the noise in the force constants, which add in quadrature to ±0.1 cm⁻¹.

So the mode at 279 cm⁻¹ (Ag) moves by 0.08 for the finer mesh, 0.02 for the higher cutoff, 0.20 for freezing the mode in place of single atoms and 0.01 for the noise in the force constants, which add in quadrature to ±0.3 cm⁻¹.

The error bars are numerical, and rounded up. They leave out the functional's own error, which is usually the larger, and all effects of temperature.

## Against the learned potential

The search for structures calculated the same modes in its learned interatomic potential, which is neither PET-MAD nor PET-OMat, and returned the frequencies in the last column.

| Place | DFT (cm⁻¹) | Potential (cm⁻¹) |
| --- | --- | --- |
| 1 | 59 | 56 |
| 2 | 61 | 59 |
| 3 | 63 | 60 |
| 4 | 69 | 67 |
| 5 | 75 | 69 |
| 6 | 86 | 81 |
| 7 | 93 | 85 |
| 8 | 96 | 92 |
| 9 | 97 | 94 |
| 10 | 97 | 96 |
| 11 | 98 | 96 |
| 12 | 106 | 97 |
| 13 | 110 | 103 |
| 14 | 117 | 112 |
| 15 | 121 | 117 |
| 16 | 123 | 119 |
| 17 | 125 | 124 |
| 18 | 127 | 125 |
| 19 | 129 | 126 |
| 20 | 130 | 127 |
| 21 | 133 | 129 |
| 22 | 133 | 130 |
| 23 | 137 | 133 |
| 24 | 138 | 135 |
| 25 | 139 | 135 |
| 26 | 140 | 136 |
| 27 | 142 | 138 |
| 28 | 146 | 140 |
| 29 | 146 | 140 |
| 30 | 150 | 143 |
| 31 | 157 | 147 |
| 32 | 159 | 150 |
| 33 | 159 | 151 |
| 34 | 159 | 152 |
| 35 | 163 | 152 |
| 36 | 163 | 154 |
| 37 | 164 | 157 |
| 38 | 166 | 158 |
| 39 | 167 | 162 |
| 40 | 168 | 165 |
| 41 | 171 | 166 |
| 42 | 176 | 172 |
| 43 | 181 | 176 |
| 44 | 183 | 177 |
| 45 | 184 | 178 |
| 46 | 184 | 179 |
| 47 | 185 | 179 |
| 48 | 186 | 180 |
| 49 | 190 | 186 |
| 50 | 192 | 187 |
| 51 | 192 | 187 |
| 52 | 192 | 187 |
| 53 | 196 | 190 |
| 54 | 201 | 196 |
| 55 | 201 | 198 |
| 56 | 203 | 198 |
| 57 | 205 | 202 |
| 58 | 205 | 203 |
| 59 | 208 | 204 |
| 60 | 209 | 204 |
| 61 | 225 | 221 |
| 62 | 226 | 222 |
| 63 | 228 | 222 |
| 64 | 232 | 232 |
| 65 | 233 | 233 |
| 66 | 277 | 273 |
| 67 | 277 | 273 |
| 68 | 278 | 274 |
| 69 | 279 | 274 |

Paired in order of frequency, the learned potential's 69 optical modes differ from DFT's by 5 cm⁻¹ in root mean square, and by 10 at most. Above 100 cm⁻¹ the potential is 2.5% lower at the median. Its lowest is 56 cm⁻¹ and its highest 274. Each method is on its own relaxed cell.

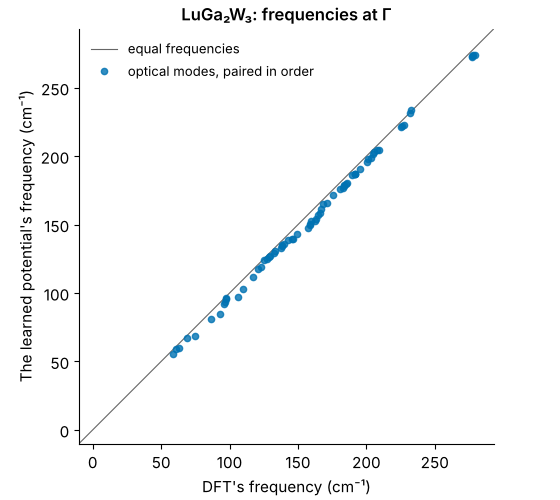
The optical frequencies at Γ of polymorph S1 of LuGa2W3, in the learned potential against DFT, paired in order of frequency and not by symmetry. An imaginary frequency is drawn as negative.

```
Our DFT code, r²SCAN+rVV10, a relaxation of the cell and the atoms: 24 atoms (P2_1/m at rest), 8×6×3 k-points, 500 eV, 6 s on one NVIDIA H100 GPU
Our DFT code, r²SCAN+rVV10, the forces and stress at rest: 24 atoms (P2_1/m at rest), 8×6×3 k-points, 500 eV, 4 s on one NVIDIA H100 GPU
Our DFT code, r²SCAN+rVV10, the forces of a displaced cell: 24 atoms (P2_1/m at rest), 8×6×3 k-points, 500 eV, 5 s (median of 48 runs) on one NVIDIA H100 GPU
Our DFT code, r²SCAN+rVV10, the forces of a frozen mode: 24 atoms (P2_1/m at rest), 8×6×3 k-points, 500 eV, 4 s (median of 4 runs) on one NVIDIA H100 GPU
Our DFT code, r²SCAN+rVV10, the forces of a frozen mode: 24 atoms (P2_1/m at rest), 12×8×4 k-points, 500 eV, 6 s (median of 4 runs) on one NVIDIA H100 GPU
Our DFT code, r²SCAN+rVV10, the forces of a frozen mode: 24 atoms (P2_1/m at rest), 8×6×3 k-points, 650 eV, 5 s (median of 4 runs) on one NVIDIA H100 GPU
```

## Limits

Only Γ was calculated, so these modes say nothing of distortions that enlarge the cell. They are harmonic, at 0 K.
